# Local structure and the atoms' vibrations: Sc2SnI8, polymorph F1

The nominal charges in Sc2SnI8 are Sc +3, Sn +2 and I -1.

The phonons here are calculated in the learned interatomic potential that was used for the structure search.

Total scattering and X-ray absorption fine structure see distances between atoms, blurred by vibration. Neighbours tend to move together, so the blur is less than their separate motions would give. For two atoms joined by the unit vector d, the mean square relative displacement is σ² = d·U₁·d + d·U₂·d − 2⟨(d·u₁)(d·u₂)⟩, where U is an atom's own mean square displacement and the last term is summed over all the phonons with their phases.

Polymorph F1's values are those of ordering F1-1 (P-1, 22 atoms) alone. It stands for 100% of the weight at 300 K, which is its own and that of any other orderings that weren't calculated and are assigned to it. It is periodic, so disorder among the sites isn't included.

## Polymorph F1

The phonons are the learned potential's, from a supercell of 1144 atoms and a mesh of 12×12×6 wave vectors. Distances are those of its static structure, with no thermal expansion.

### Near contacts

Each row is a set of contacts that symmetry makes equal, in the first shell of its two elements. Two elements are listed if their shortest distance is within 1.25 times the larger of their nearest-neighbour distances. A shell ends at the widest gap in their distances that begins within 1.35 times the shortest. σ² is in Å². The last column is the share of the two atoms' separate motion at 300 K that their moving together removes.

| Pair | Length (Å) | In the primitive cell | σ² at 20 K | σ² at 100 K | σ² at 200 K | σ² at 300 K | σ² at 450 K | σ² at 600 K | Correlation |
| --- | --- | --- | --- | --- | --- | --- | --- | --- | --- |
| Sc–I | 2.866 | 2 | 0.0027 | 0.0033 | 0.0051 | 0.0071 | 0.0104 | 0.0136 | 81% |
| Sc–I | 2.868 | 2 | 0.0027 | 0.0034 | 0.0052 | 0.0073 | 0.0106 | 0.0139 | 80% |
| Sc–I | 2.869 | 2 | 0.0027 | 0.0033 | 0.0051 | 0.0072 | 0.0105 | 0.0139 | 80% |
| Sc–I | 2.870 | 2 | 0.0027 | 0.0033 | 0.0051 | 0.0072 | 0.0105 | 0.0138 | 81% |
| Sc–I | 2.871 | 2 | 0.0028 | 0.0036 | 0.0056 | 0.0079 | 0.0116 | 0.0153 | 79% |
| Sc–I | 2.872 | 2 | 0.0027 | 0.0034 | 0.0052 | 0.0072 | 0.0105 | 0.0139 | 81% |
| Sc–I | 2.873 | 2 | 0.0027 | 0.0034 | 0.0052 | 0.0074 | 0.0107 | 0.0141 | 79% |
| Sc–I | 2.874 | 2 | 0.0028 | 0.0036 | 0.0056 | 0.0080 | 0.0116 | 0.0153 | 80% |
| Sc–I | 2.879 | 2 | 0.0028 | 0.0037 | 0.0058 | 0.0082 | 0.0119 | 0.0158 | 79% |
| Sc–I | 2.882 | 2 | 0.0028 | 0.0036 | 0.0057 | 0.0081 | 0.0118 | 0.0156 | 79% |
| Sc–I | 2.885 | 2 | 0.0028 | 0.0035 | 0.0055 | 0.0077 | 0.0113 | 0.0149 | 80% |
| Sc–I | 2.886 | 2 | 0.0028 | 0.0036 | 0.0056 | 0.0078 | 0.0114 | 0.0151 | 80% |
| Sn–I | 2.968 | 2 | 0.0023 | 0.0034 | 0.0058 | 0.0084 | 0.0125 | 0.0165 | 84% |
| Sn–I | 2.969 | 2 | 0.0023 | 0.0034 | 0.0059 | 0.0086 | 0.0127 | 0.0168 | 84% |
| Sn–I | 3.104 | 2 | 0.0028 | 0.0048 | 0.0087 | 0.0128 | 0.0190 | 0.0252 | 76% |
| Sn–I | 3.134 | 2 | 0.0029 | 0.0051 | 0.0092 | 0.0136 | 0.0202 | 0.0269 | 74% |
| Sn–I | 3.388 | 2 | 0.0038 | 0.0084 | 0.0158 | 0.0234 | 0.0349 | 0.0464 | 59% |
| Sn–I | 3.421 | 2 | 0.0039 | 0.0086 | 0.0163 | 0.0242 | 0.0361 | 0.0480 | 56% |

Where a shell is narrow, a measurement sees its thermal σ² and the static variance of its lengths added together. By kind, and split at any gap of over 0.2 Å, these are:

| Pair | Contacts in the primitive cell | Mean length (Å) | Static variance (Å²) | Thermal σ² at 20 K (Å²) | At 300 K | Range of lengths (Å) | Range of σ² at 300 K |
| --- | --- | --- | --- | --- | --- | --- | --- |
| Sc–I | 24 | 2.875 | 0.0000 | 0.0028 | 0.0076 | 2.866 to 2.886 | 0.0071 to 0.0082 |
| Sn–I from 2.97 Å | 8 | 3.044 | 0.0058 | 0.0026 | 0.0108 | 2.968 to 3.134 | 0.0084 to 0.0136 |
| Sn–I from 3.39 Å | 4 | 3.404 | 0.0003 | 0.0038 | 0.0238 | 3.388 to 3.421 | 0.0234 to 0.0242 |

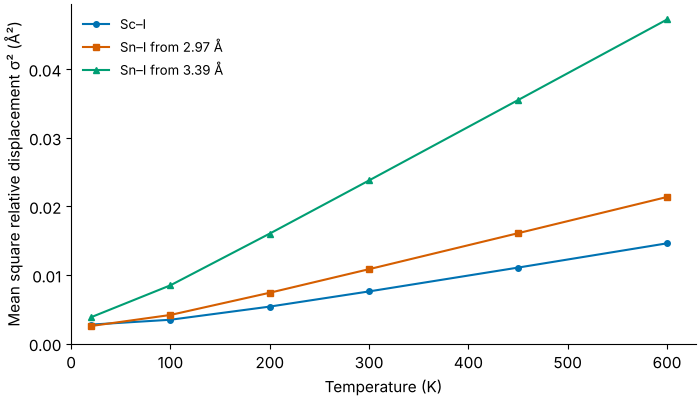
The mean σ² of each kind of near contact in F1. A stiff bond has a small value that rises slowly.

### Pair distribution

Every pair within 13.5 Å adds a Gaussian of variance σ² at its distance. With ρᵢⱼ(r) the pairs of two elements per Å and per atom, each counted from both of its atoms, ρ the atoms per Å³ and w an element's weight, G(r) = Σ wᵢ·wⱼ·ρᵢⱼ(r)/(⟨w⟩²·r) − 4πr·ρ. Here ρ = 1/38.187. For X-rays w is taken as the atomic number, and for neutrons it is the natural element's scattering length in pymatgen's table. At 300 K, in 1/Å²:

| r (Å) | X-rays | neutrons |
| --- | --- | --- |
| 1.20 | −0.39 | −0.39 |
| 1.30 | −0.43 | −0.43 |
| 1.40 | −0.46 | −0.46 |
| 1.50 | −0.49 | −0.49 |
| 1.60 | −0.53 | −0.53 |
| 1.70 | −0.56 | −0.56 |
| 1.80 | −0.59 | −0.59 |
| 1.90 | −0.63 | −0.63 |
| 2.00 | −0.66 | −0.66 |
| 2.10 | −0.69 | −0.69 |
| 2.20 | −0.72 | −0.72 |
| 2.30 | −0.76 | −0.76 |
| 2.40 | −0.79 | −0.79 |
| 2.50 | −0.82 | −0.82 |
| 2.60 | −0.84 | −0.82 |
| 2.70 | −0.62 | −0.15 |
| 2.80 | 0.47 | 2.81 |
| 2.90 | 1.29 | 4.25 |
| 3.00 | 0.52 | 1.31 |
| 3.10 | −0.21 | −0.38 |
| 3.20 | −0.51 | −0.71 |
| 3.30 | −0.68 | −0.83 |
| 3.40 | −0.76 | −0.90 |
| 3.50 | −0.87 | −0.98 |
| 3.60 | −0.97 | −1.06 |
| 3.70 | −0.83 | −1.02 |
| 3.80 | −0.10 | −0.66 |
| 3.90 | 1.37 | 0.17 |
| 4.00 | 2.95 | 1.35 |
| 4.10 | 3.63 | 2.27 |
| 4.20 | 3.09 | 2.11 |
| 4.30 | 1.86 | 1.00 |
| 4.40 | 0.72 | −0.05 |
| 4.50 | −0.03 | −0.59 |
| 4.60 | −0.48 | −0.82 |
| 4.70 | −0.75 | −0.93 |
| 4.80 | −0.88 | −0.92 |
| 4.90 | −0.88 | −0.73 |
| 5.00 | −0.80 | −0.44 |
| 5.10 | −0.74 | −0.24 |
| 5.20 | −0.75 | −0.27 |
| 5.30 | −0.80 | −0.40 |
| 5.40 | −0.77 | −0.40 |
| 5.50 | −0.59 | −0.17 |
| 5.60 | −0.13 | 0.21 |
| 5.70 | 0.41 | 0.43 |
| 5.80 | 0.30 | 0.08 |
| 5.90 | −0.35 | −0.62 |
| 6.00 | −0.83 | −1.15 |
| 6.10 | −1.03 | −1.37 |
| 6.20 | −1.07 | −1.31 |
| 6.30 | −0.99 | −0.95 |
| 6.40 | −0.81 | −0.43 |
| 6.50 | −0.59 | 0.02 |
| 6.60 | −0.39 | 0.26 |
| 6.70 | −0.17 | 0.43 |
| 6.80 | 0.18 | 0.66 |
| 6.90 | 0.70 | 0.97 |
| 7.00 | 1.29 | 1.27 |
| 7.10 | 1.68 | 1.40 |
| 7.20 | 1.67 | 1.19 |
| 7.30 | 1.24 | 0.62 |
| 7.40 | 0.61 | −0.08 |
| 7.50 | 0.10 | −0.57 |
| 7.60 | −0.02 | −0.57 |
| 7.70 | 0.30 | −0.05 |
| 7.80 | 0.87 | 0.79 |
| 7.90 | 1.33 | 1.52 |
| 8.00 | 1.37 | 1.76 |

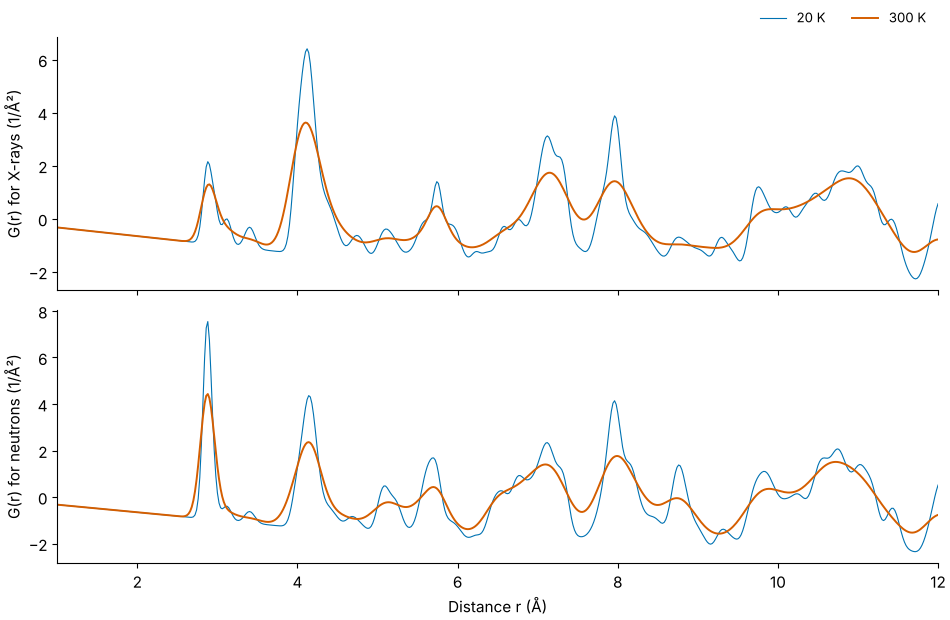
The reduced pair distribution function of F1 at 20 and 300 K, weighted for X-rays and for neutrons. The peaks' widths come from harmonic vibration alone, with no instrument's blur.

### Kinetic energies and isotopes

An atom's kinetic energy K is half of its share of every mode's energy, and its mean force constant is its mass times its mean square angular frequency. K exceeds the classical 3kT/2 by an amount that, when hot, goes as the force constant over the mass, so among one element's sites the stiffest draws the heavy isotopes most. Modes too soft to count elsewhere are given their classical energy here. For a nominal isotope one unit heavier than the element's mean mass m, whether or not it has one, ln β = (K/kT − 3/2)/(m + 1), to first order in the mass. For the first site below at 300 K that is (41.851/25.852 − 1.5)/(44.96 + 1) = 2.59×10⁻³. Between two phases at equilibrium the difference of their 1000 ln β is the vibrational part of the fractionation, per thousand. In the heaviest elements the nucleus's size matters more.

| Element | Atoms | Nearest neighbour (Å) | K at 20 K (meV) | K at 300 K | K at 600 K | Force constant (N/m) | 1000 ln β at 300 K | At 600 K |
| --- | --- | --- | --- | --- | --- | --- | --- | --- |
| Sc | 2 | 2.866 | 18.171 | 41.851 | 79.115 | 112 | 2.59 | 0.66 |
| Sc | 2 | 2.870 | 18.159 | 41.825 | 79.101 | 111 | 2.56 | 0.65 |
| Sn | 2 | 2.968 | 8.277 | 39.481 | 77.909 | 67 | 0.23 | 0.06 |
| I | 2 | 2.871 | 7.320 | 39.302 | 77.819 | 53 | 0.16 | 0.04 |
| I | 2 | 2.866 | 7.669 | 39.388 | 77.863 | 62 | 0.18 | 0.05 |
| I | 2 | 2.879 | 7.300 | 39.298 | 77.817 | 53 | 0.16 | 0.04 |
| I | 2 | 2.868 | 7.729 | 39.401 | 77.869 | 63 | 0.19 | 0.05 |
| I | 2 | 2.882 | 7.297 | 39.328 | 77.832 | 56 | 0.17 | 0.04 |
| I | 2 | 2.874 | 7.345 | 39.335 | 77.836 | 56 | 0.17 | 0.04 |
| I | 2 | 2.869 | 7.624 | 39.383 | 77.860 | 61 | 0.18 | 0.05 |
| I | 2 | 2.870 | 7.722 | 39.399 | 77.868 | 63 | 0.19 | 0.05 |

## Limits

As a test, six supercells were drawn from the harmonic phonons' own distribution of displacements, with zero-point motion. This is the rms force that the harmonic constants miss in them, as a share of the whole, at the first of 100, 300 and 600 K where it passes 40%. The test's supercell is smaller than the phonons', and has harmonic constants of its own. A large share need not shift an element's mean frequency much.

| T (K) | All atoms of F1 | Sc | Sn | I |
| --- | --- | --- | --- | --- |
| 600 | 37% | 34% | 44% | 36% |

The motion is harmonic, so the peaks are symmetric. These values have no error bar of their own. With the force constants interpolated between the supercell's own wave vectors, F1 has imaginary modes down to 0.12i THz, which are left out of any sum that meets them. At q = (−1/18, −1/9, 1/9) in the conventional cell's reciprocal axes, interpolation gives 0.12i THz, and a supercell that holds that wave vector gives 0.20 THz. So that mode is an artefact of the interpolation. For Sn in F1 44% of the rms force isn't harmonic at 600 K, so that element's motion is rough from there. No separate long-range electric term is added to the phonons, so the splitting of longitudinal from transverse optical modes is missing at Γ and rough near it.
